# Carrier masses: Ca2GaBr3O10, polymorph S15

The bands are VASP's, in r²SCAN, with a Hubbard U where the polymorph has one.

The nominal charges in Ca2GaBr3O10 are Ca +2, Ga +1, Br +5 and O -2.

## Carrier masses of Ca2GaBr3O10 (S15)

The values are those of state S15, which stands for the polymorph.

### The bands

The cell, in Å, is the one relaxed in r²SCAN+rVV10, with 64 atoms. Tensors below are in its Cartesian frame, directions in square brackets are the nearest short multiples of its vectors, within 8°, and k-points are fractions of its reciprocal vectors.

```
    8.4020     0.0015     0.0184
   -3.6340    10.4213    -0.0341
   -1.2390    -0.7224    14.7681
```

The density was found in r²SCAN without spin–orbit coupling, in VASP, with plane waves to 500 eV on a 4×3×2 mesh. rVV10, which serves the forces, is left out. No Hubbard term is added. The moments were started parallel, which needn't be the lowest order, and the cell ended with 32.0 μB. That state is kept at every temperature. That parts the two spins' edges by 26 meV for holes and over 1.2 eV for electrons. Once heat disorders the moments both spins would count alike, which can double a band's effective density of states and add up to (k/e) ln 2 to the size of its Seebeck coefficient.

VASP printed these iterations, with the energy, its change and the residuals:

```
       N       E                     dE             d eps       ncg     rms          rms(c)
DAV:   1     0.539991274226E+04    0.53999E+04   -0.20345E+05 17640   0.140E+03
DAV:   2     0.177723954722E+03   -0.52222E+04   -0.49644E+04 22515   0.549E+02
DAV:   3    -0.737168911708E+03   -0.91489E+03   -0.88228E+03 29595   0.253E+02
DAV:   4    -0.794341251393E+03   -0.57172E+02   -0.53321E+02 29235   0.766E+01
DAV:   5    -0.797605837647E+03   -0.32646E+01   -0.32229E+01 29520   0.152E+01
DAV:   6    -0.797879414705E+03   -0.27358E+00   -0.27222E+00 32640   0.457E+00    0.447E+01
DAV:   7    -0.626991110486E+03    0.17089E+03   -0.37882E+01 28545   0.296E+01    0.321E+01
DAV:   8    -0.616293132274E+03    0.10698E+02   -0.69946E+01 32610   0.286E+01    0.257E+01
DAV:   9    -0.617645017356E+03   -0.13519E+01   -0.10068E+01 27165   0.852E+00    0.227E+01
DAV:  10    -0.617142118262E+03    0.50290E+00   -0.78120E+00 28935   0.113E+01    0.139E+01
DAV:  11    -0.616582680702E+03    0.55944E+00   -0.55053E+00 26025   0.624E+00    0.739E+00
DAV:  12    -0.616305452010E+03    0.27723E+00   -0.78892E-01 31200   0.328E+00    0.516E+00
DAV:  13    -0.616110779949E+03    0.19467E+00   -0.57456E-01 33060   0.231E+00    0.303E+00
DAV:  14    -0.616052635568E+03    0.58144E-01   -0.64584E-02 28500   0.923E-01    0.235E+00
DAV:  15    -0.615873159279E+03    0.17948E+00   -0.13725E-01 29445   0.240E+00    0.949E-01
DAV:  16    -0.615866537236E+03    0.66220E-02   -0.14559E-01 28635   0.109E+00    0.759E-01
DAV:  17    -0.615814479591E+03    0.52058E-01   -0.45756E-02 29295   0.813E-01    0.757E-01
DAV:  18    -0.615788327194E+03    0.26152E-01   -0.34978E-02 28815   0.846E-01    0.103E+00
DAV:  19    -0.615780090237E+03    0.82370E-02   -0.28440E-02 28185   0.607E-01    0.710E-01
DAV:  20    -0.615777607286E+03    0.24830E-02   -0.12785E-02 28875   0.353E-01    0.466E-01
DAV:  21    -0.615777235852E+03    0.37143E-03   -0.14911E-03 26340   0.130E-01    0.397E-01
DAV:  22    -0.615776997488E+03    0.23836E-03   -0.70587E-04 21990   0.101E-01    0.266E-01
DAV:  23    -0.615776848468E+03    0.14902E-03   -0.25125E-03 25635   0.182E-01    0.582E-02
DAV:  24    -0.615776852817E+03   -0.43497E-05   -0.40117E-04 20655   0.667E-02    0.463E-02
DAV:  25    -0.615776877281E+03   -0.24463E-04   -0.57639E-05 15120   0.408E-02    0.368E-02
DAV:  26    -0.615776880668E+03   -0.33868E-05   -0.58438E-05 15120   0.306E-02
   1 F= -.61577688E+03 E0= -.61577688E+03  d E =-.181283E-15  mag=    32.0000
```

Transport needs the bands' slopes within a few kT of each edge, which a uniform mesh smooths over where a valley is narrow. So the levels were found on a 6×4×4 mesh. No band bends sharply enough near an edge to need a finer spacing there. The mesh has 52 distinct k-points. 83 valence and 29 conduction levels come within 1.2 eV of the edges, and BoltzTraP2 fitted each by a Fourier series that reaches 109 Å in real space. The density, the levels and the fit took 6822 s on 60 CPUs (AMD EPYC).

These are the levels in eV that VASP returned at those k-points, beginning with the nearest to either edge. V1 is the highest valence level and C1 the lowest conduction level.

| k | V3 | V2 | V1 | C1 | C2 | C3 |
| --- | --- | --- | --- | --- | --- | --- |
| (0.5, 0, 0) | −0.3437 | −0.3380 | −0.3116 | 1.7465 | 1.7621 | 1.8271 |
| (0.5, 0, 0.25) | −0.3452 | −0.3381 | −0.3117 | 1.7464 | 1.7620 | 1.8271 |
| (0.5, 0, 0.5) | −0.3468 | −0.3383 | −0.3119 | 1.7464 | 1.7621 | 1.8270 |
| (0.333, 0, 0) | −0.3522 | −0.3509 | −0.3177 | 1.7470 | 1.7642 | 1.8277 |
| (0.333, 0, 0.25) | −0.3524 | −0.3481 | −0.3197 | 1.7470 | 1.7641 | 1.8277 |
| (0.333, 0, 0.5) | −0.3525 | −0.3515 | −0.3191 | 1.7470 | 1.7643 | 1.8276 |
| (0.333, 0, −0.25) | −0.3545 | −0.3523 | −0.3172 | 1.7470 | 1.7642 | 1.8275 |
| (0.5, 0.25, 0) | −0.3564 | −0.3512 | −0.3285 | 1.7470 | 1.7620 | 1.8326 |
| (0.5, 0.25, −0.25) | −0.3566 | −0.3511 | −0.3294 | 1.7470 | 1.7620 | 1.8326 |
| (0.5, 0.25, 0.5) | −0.3566 | −0.3527 | −0.3282 | 1.7471 | 1.7621 | 1.8325 |
| (0.5, 0.25, 0.25) | −0.3565 | −0.3528 | −0.3273 | 1.7472 | 1.7621 | 1.8325 |
| (0.5, 0.5, 0) | −0.3881 | −0.3577 | −0.3500 | 1.7475 | 1.7618 | 1.8415 |
| (0.333, 0.25, 0.5) | −0.3607 | −0.3485 | −0.3262 | 1.7476 | 1.7633 | 1.8316 |
| (0.333, 0.25, −0.25) | −0.3606 | −0.3506 | −0.3256 | 1.7476 | 1.7632 | 1.8317 |
| (0.333, −0.25, 0) | −0.3750 | −0.3588 | −0.3320 | 1.7476 | 1.7642 | 1.8343 |
| (0.333, −0.25, 0.25) | −0.3751 | −0.3544 | −0.3334 | 1.7476 | 1.7642 | 1.8343 |
| (0.5, 0.5, 0.25) | −0.3881 | −0.3567 | −0.3495 | 1.7476 | 1.7620 | 1.8412 |
| (0.333, 0.25, 0) | −0.3605 | −0.3486 | −0.3253 | 1.7477 | 1.7632 | 1.8318 |
| (0.333, 0.25, 0.25) | −0.3606 | −0.3467 | −0.3259 | 1.7477 | 1.7632 | 1.8317 |
| (0.333, −0.25, 0.5) | −0.3750 | −0.3569 | −0.3313 | 1.7477 | 1.7643 | 1.8343 |
| (0.333, −0.25, −0.25) | −0.3749 | −0.3616 | −0.3299 | 1.7477 | 1.7642 | 1.8343 |
| (0.5, 0.5, 0.5) | −0.3881 | −0.3552 | −0.3494 | 1.7477 | 1.7621 | 1.8410 |
| (0.167, 0, 0.5) | −0.3778 | −0.3453 | −0.3204 | 1.7479 | 1.7686 | 1.8286 |
| (0.167, 0, 0.25) | −0.3778 | −0.3439 | −0.3200 | 1.7480 | 1.7685 | 1.8288 |
| (0.167, 0, −0.25) | −0.3776 | −0.3491 | −0.3185 | 1.7480 | 1.7685 | 1.8285 |
| (0.167, 0, 0) | −0.3777 | −0.3476 | −0.3182 | 1.7481 | 1.7685 | 1.8287 |
| (0, 0, 0) | −0.3810 | −0.3373 | −0.3134 | 1.7485 | 1.7706 | 1.8292 |
| (0.333, 0.5, 0) | −0.3869 | −0.3500 | −0.3458 | 1.7483 | 1.7632 | 1.8418 |
| (0.333, 0.5, −0.25) | −0.3870 | −0.3503 | −0.3450 | 1.7483 | 1.7632 | 1.8415 |
| (0.333, 0.5, 0.25) | −0.3869 | −0.3476 | −0.3446 | 1.7484 | 1.7633 | 1.8416 |
| (0.333, 0.5, 0.5) | −0.3870 | −0.3478 | −0.3440 | 1.7484 | 1.7633 | 1.8413 |
| (0, 0, 0.25) | −0.3811 | −0.3362 | −0.3143 | 1.7485 | 1.7706 | 1.8293 |
| (0, 0, 0.5) | −0.3812 | −0.3351 | −0.3153 | 1.7485 | 1.7708 | 1.8292 |
| (0.167, −0.25, 0) | −0.3952 | −0.3444 | −0.3318 | 1.7488 | 1.7675 | 1.8352 |
| (0.167, −0.25, 0.25) | −0.3952 | −0.3422 | −0.3327 | 1.7488 | 1.7677 | 1.8353 |
| (0.167, 0.25, 0.25) | −0.3852 | −0.3414 | −0.3285 | 1.7489 | 1.7666 | 1.8328 |
| (0.167, 0.25, 0.5) | −0.3851 | −0.3432 | −0.3291 | 1.7489 | 1.7667 | 1.8326 |
| (0.167, 0.25, −0.25) | −0.3850 | −0.3468 | −0.3281 | 1.7489 | 1.7667 | 1.8326 |
| (0.167, −0.25, 0.5) | −0.3953 | −0.3419 | −0.3312 | 1.7489 | 1.7677 | 1.8353 |
| (0.167, −0.25, −0.25) | −0.3953 | −0.3440 | −0.3303 | 1.7489 | 1.7676 | 1.8351 |
| (0.167, 0.25, 0) | −0.3851 | −0.3449 | −0.3275 | 1.7490 | 1.7666 | 1.8327 |
| (0, 0.25, 0.5) | −0.4078 | −0.3386 | −0.3317 | 1.7494 | 1.7689 | 1.8344 |
| (0, 0.25, 0) | −0.4077 | −0.3404 | −0.3310 | 1.7495 | 1.7688 | 1.8344 |
| (0, 0.25, 0.25) | −0.4077 | −0.3381 | −0.3308 | 1.7495 | 1.7688 | 1.8345 |
| (0, 0.25, −0.25) | −0.4079 | −0.3409 | −0.3320 | 1.7495 | 1.7689 | 1.8344 |
| (0.167, 0.5, 0) | −0.4010 | −0.3433 | −0.3388 | 1.7499 | 1.7656 | 1.8428 |
| (0.167, 0.5, 0.25) | −0.4012 | −0.3414 | −0.3386 | 1.7499 | 1.7656 | 1.8427 |
| (0.167, 0.5, 0.5) | −0.4011 | −0.3406 | −0.3377 | 1.7499 | 1.7656 | 1.8424 |
| (0.167, 0.5, −0.25) | −0.4010 | −0.3423 | −0.3381 | 1.7500 | 1.7656 | 1.8427 |
| (0, 0.5, 0) | −0.4200 | −0.3399 | −0.3385 | 1.7508 | 1.7669 | 1.8435 |
| (0, 0.5, 0.25) | −0.4200 | −0.3396 | −0.3377 | 1.7508 | 1.7669 | 1.8434 |
| (0, 0.5, 0.5) | −0.4200 | −0.3390 | −0.3372 | 1.7508 | 1.7668 | 1.8432 |

BoltzTraP2 returned −0.3116 eV for the valence band's top and 1.7464 eV for the conduction band's bottom. Their difference is a gap of 2.058 eV, against 2.068 eV in the run that relaxed the cell, which had rVV10 and other settings. The gap is left as it is, with no hybrid's correction.

A series can swing between its points, so 28 further k-points beside the edges were calculated and kept out of the fit:

| k | V1 calculated | V1 fitted | C1 calculated | C1 fitted |
| --- | --- | --- | --- | --- |
| (0.012, −0.007, 0.011) | −0.3135 | −0.3135 | 1.7485 | 1.7485 |
| (0.009, 0.039, −0.028) | −0.3143 | −0.3143 | 1.7485 | 1.7485 |
| (−0.032, 0.024, 0.071) | −0.3139 | −0.3139 | 1.7485 | 1.7485 |
| (−0.059, 0.102, −0.057) | −0.3185 | −0.3182 | 1.7486 | 1.7486 |
| (0.012, −0.007, 0.261) | −0.3145 | −0.3145 | 1.7485 | 1.7485 |
| (0.009, 0.039, 0.222) | −0.3149 | −0.3149 | 1.7485 | 1.7485 |
| (−0.032, 0.024, 0.321) | −0.3150 | −0.3150 | 1.7485 | 1.7485 |
| (−0.059, 0.102, 0.193) | −0.3182 | −0.3178 | 1.7486 | 1.7486 |
| (0.345, −0.007, 0.011) | −0.3174 | −0.3174 | 1.7469 | 1.7469 |
| (0.342, 0.039, −0.028) | −0.3166 | −0.3168 | 1.7470 | 1.7470 |
| (0.301, 0.024, 0.071) | −0.3193 | −0.3190 | 1.7472 | 1.7472 |
| (0.274, 0.102, −0.057) | −0.3197 | −0.3194 | 1.7475 | 1.7475 |
| (0.345, −0.007, 0.261) | −0.3193 | −0.3193 | 1.7469 | 1.7469 |
| (0.342, 0.039, 0.222) | −0.3184 | −0.3186 | 1.7470 | 1.7470 |
| (0.301, 0.024, 0.321) | −0.3210 | −0.3208 | 1.7472 | 1.7472 |
| (0.274, 0.102, 0.193) | −0.3214 | −0.3211 | 1.7475 | 1.7475 |
| (−0.488, −0.007, 0.011) | −0.3116 | −0.3116 | 1.7465 | 1.7465 |
| (−0.491, 0.039, −0.028) | −0.3122 | −0.3123 | 1.7465 | 1.7465 |
| (0.468, 0.024, 0.071) | −0.3120 | −0.3121 | 1.7464 | 1.7465 |
| (0.441, 0.102, −0.057) | −0.3144 | −0.3145 | 1.7466 | 1.7467 |
| (−0.488, −0.007, 0.261) | −0.3117 | −0.3117 | 1.7464 | 1.7464 |
| (−0.491, 0.039, 0.222) | −0.3120 | −0.3120 | 1.7464 | 1.7465 |
| (0.468, 0.024, 0.321) | −0.3123 | −0.3124 | 1.7464 | 1.7464 |
| (0.441, 0.102, 0.193) | −0.3147 | −0.3147 | 1.7466 | 1.7467 |
| (−0.488, −0.007, −0.489) | −0.3119 | −0.3120 | 1.7464 | 1.7464 |
| (−0.491, 0.039, 0.472) | −0.3124 | −0.3124 | 1.7464 | 1.7464 |
| (0.468, 0.024, −0.429) | −0.3121 | −0.3122 | 1.7464 | 1.7464 |
| (0.441, 0.102, 0.443) | −0.3149 | −0.3150 | 1.7466 | 1.7466 |

Over all the bands, weighted by how near each level is to its edge, the root mean square miss is 1.2 meV. The series doesn't overshoot the calculated edges.

### Valleys and band edges

A valley is a minimum of a band's distance from the gap. Minima with a barrier of under 15 meV between them count as one valley, which is placed at a point of symmetry if it holds one, and its depth is that of its lowest point. These lie within 0.3 eV of their edge. Copies are those that symmetry makes, less any that are joined in that way, and more copies or bands hold more carriers at the same energy. Each band here holds one electron to a cell, since the two spins are counted apart.

| Carriers | k | Depth (eV) | Copies | Bands |
| --- | --- | --- | --- | --- |
| holes | (0.5, 0, 0) | 0.000 | 1 | 1 |
| holes | (0, 0, 0.5) | 0.024 | 1 | 1 |
| holes | (0.5, 0, 0) | 0.026 | 1 | 1 |
| holes | (0.5, 0, 0) | 0.068 | 1 | 1 |
| holes | (0.5, 0, 0.5) | 0.074 | 1 | 1 |
| holes | (0, 0, 0) | 0.075 | 1 | 1 |
| holes | (0.5, 0.5, 0.5) | 0.086 | 1 | 1 |
| holes | (0.5, 0, 0) | 0.141 | 1 | 1 |
| holes | (0, 0, 0.5) | 0.156 | 1 | 2 |
| holes | (0, 0, 0) | 0.171 | 1 | 2 |
| electrons | (0.5, 0, 0.5) | 0.000 | 1 | 1 |
| electrons | (0.5, 0.5, 0) | 0.015 | 1 | 1 |
| electrons | (0.5, 0, 0.5) | 0.081 | 1 | 1 |
| electrons | (0.5, 0.5, 0.5) | 0.109 | 1 | 1 |

The highest valence band is 0.04 eV wide among the calculated points, and the lowest conduction band 0.00 eV.

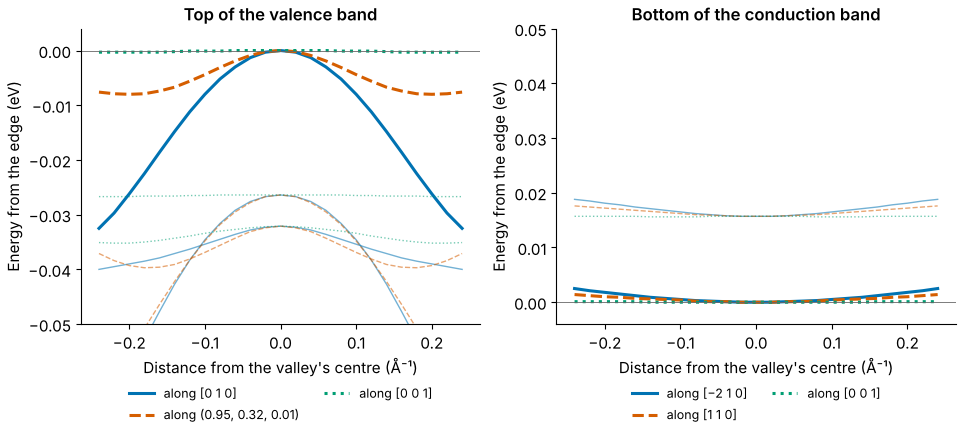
The interpolated bands of Ca2GaBr3O10 (S15) near each edge, in r²SCAN, along the three principal axes of that side's conductivity. Thick lines are the band at the edge, and thin ones any of the next three that come into view. The two panels have their own scales.

The band at the holes' edge, in eV from that edge, through k = (0.5, 0, 0):

| Distance (Å⁻¹) | Along [0 1 0] | Along (0.95, 0.32, 0.01) | Along [0 0 1] |
| --- | --- | --- | --- |
| −0.24 | −0.0325 | −0.0076 | −0.0003 |
| −0.22 | −0.0297 | −0.0079 | −0.0003 |
| −0.20 | −0.0262 | −0.0080 | −0.0003 |
| −0.18 | −0.0225 | −0.0079 | −0.0003 |
| −0.16 | −0.0186 | −0.0074 | −0.0003 |
| −0.14 | −0.0148 | −0.0067 | −0.0002 |
| −0.12 | −0.0112 | −0.0056 | −0.0001 |
| −0.10 | −0.0080 | −0.0044 | −0.0001 |
| −0.08 | −0.0052 | −0.0031 | −0.0001 |
| −0.06 | −0.0030 | −0.0019 | 0.0000 |
| −0.04 | −0.0013 | −0.0009 | 0.0000 |
| −0.02 | −0.0003 | −0.0002 | 0.0000 |
| 0.00 | 0.0000 | 0.0000 | 0.0000 |
| 0.02 | −0.0003 | −0.0002 | 0.0000 |
| 0.04 | −0.0013 | −0.0009 | 0.0000 |
| 0.06 | −0.0030 | −0.0019 | 0.0000 |
| 0.08 | −0.0052 | −0.0031 | −0.0001 |
| 0.10 | −0.0080 | −0.0044 | −0.0001 |
| 0.12 | −0.0112 | −0.0056 | −0.0001 |
| 0.14 | −0.0148 | −0.0067 | −0.0002 |
| 0.16 | −0.0186 | −0.0074 | −0.0003 |
| 0.18 | −0.0225 | −0.0079 | −0.0003 |
| 0.20 | −0.0262 | −0.0080 | −0.0003 |
| 0.22 | −0.0297 | −0.0079 | −0.0003 |
| 0.24 | −0.0325 | −0.0076 | −0.0003 |

Its rise is its mean move away from the gap at ±0.04 Å⁻¹, and a parabola has m/mₑ = 3.81 eV Å² × k² over that rise. These masses are the fitted series' at this one point, and the next section's average over all the warm carriers. A rise that is smaller than the fit's miss of 1.2 meV gives only a rough one.

| Along | Rise (meV) | Mass (mₑ) |
| --- | --- | --- |
| [0 1 0] | 1.30 | 4.7 |
| (0.95, 0.32, 0.01) | 0.90 | 6.8 |
| [0 0 1] | 0.00 | flat |

The band at the electrons' edge, in eV from that edge, through k = (0.5, 0, 0.5):

| Distance (Å⁻¹) | Along [−2 1 0] | Along [1 1 0] | Along [0 0 1] |
| --- | --- | --- | --- |
| −0.24 | 0.0025 | 0.0014 | 0.0001 |
| −0.22 | 0.0021 | 0.0012 | 0.0001 |
| −0.20 | 0.0018 | 0.0010 | 0.0001 |
| −0.18 | 0.0015 | 0.0009 | 0.0001 |
| −0.16 | 0.0012 | 0.0007 | 0.0001 |
| −0.14 | 0.0009 | 0.0006 | 0.0000 |
| −0.12 | 0.0007 | 0.0005 | 0.0000 |
| −0.10 | 0.0005 | 0.0004 | 0.0000 |
| −0.08 | 0.0003 | 0.0002 | 0.0000 |
| −0.06 | 0.0002 | 0.0001 | 0.0000 |
| −0.04 | 0.0001 | 0.0001 | 0.0000 |
| −0.02 | 0.0000 | 0.0000 | 0.0000 |
| 0.00 | 0.0000 | 0.0000 | 0.0000 |
| 0.02 | 0.0000 | 0.0000 | 0.0000 |
| 0.04 | 0.0001 | 0.0001 | 0.0000 |
| 0.06 | 0.0002 | 0.0001 | 0.0000 |
| 0.08 | 0.0003 | 0.0002 | 0.0000 |
| 0.10 | 0.0005 | 0.0004 | 0.0000 |
| 0.12 | 0.0007 | 0.0005 | 0.0000 |
| 0.14 | 0.0009 | 0.0006 | 0.0000 |
| 0.16 | 0.0012 | 0.0007 | 0.0001 |
| 0.18 | 0.0015 | 0.0009 | 0.0001 |
| 0.20 | 0.0018 | 0.0010 | 0.0001 |
| 0.22 | 0.0021 | 0.0012 | 0.0001 |
| 0.24 | 0.0025 | 0.0014 | 0.0001 |

Its rises and masses are found in the same way.

| Along | Rise (meV) | Mass (mₑ) |
| --- | --- | --- |
| [−2 1 0] | 0.10 | flat |
| [1 1 0] | 0.10 | flat |
| [0 0 1] | 0.00 | flat |

### Effective masses

The mass that counts for conduction averages over every valley and band that the carriers occupy. With one time τ between collisions, σ = ne²τ/m, so the calculated σ/τ and n give the tensor 1/m without any knowledge of τ.

For holes at 300 K, BoltzTraP2 returned these densities and conductivities, with σ/τ in 10¹⁶ S/(m s):

| Fermi level into the band (eV) | Holes per cm³ | xx | xy | xz | yy | yz | zz |
| --- | --- | --- | --- | --- | --- | --- | --- |
| −0.290 | 1.01×10¹⁶ | 0.0007 | −0.0002 | 0.0000 | 0.0011 | 0.0000 | 0.0000 |
| −0.270 | 2.19×10¹⁶ | 0.0014 | −0.0004 | 0.0000 | 0.0025 | 0.0000 | 0.0001 |
| −0.250 | 4.75×10¹⁶ | 0.0031 | −0.0009 | 0.0000 | 0.0054 | 0.0000 | 0.0001 |
| −0.230 | 1.03×10¹⁷ | 0.0068 | −0.0019 | 0.0001 | 0.0117 | −0.0001 | 0.0003 |
| −0.210 | 2.23×10¹⁷ | 0.0147 | −0.0041 | 0.0002 | 0.0253 | −0.0002 | 0.0007 |
| −0.190 | 4.83×10¹⁷ | 0.0318 | −0.0088 | 0.0004 | 0.0547 | −0.0004 | 0.0015 |
| −0.170 | 1.05×10¹⁸ | 0.0689 | −0.0192 | 0.0008 | 0.1186 | −0.0008 | 0.0033 |
| −0.150 | 2.27×10¹⁸ | 0.1493 | −0.0415 | 0.0018 | 0.2567 | −0.0017 | 0.0071 |
| −0.130 | 4.91×10¹⁸ | 0.3230 | −0.0895 | 0.0039 | 0.5549 | −0.0037 | 0.0153 |
| −0.110 | 1.06×10¹⁹ | 0.6977 | −0.1924 | 0.0085 | 1.1954 | −0.0079 | 0.0330 |
| −0.090 | 2.28×10¹⁹ | 1.5010 | −0.4094 | 0.0182 | 2.5573 | −0.0169 | 0.0708 |
| −0.070 | 4.88×10¹⁹ | 3.2019 | −0.8534 | 0.0386 | 5.3907 | −0.0355 | 0.1501 |

Between those rows, the 1.0×10¹⁷ holes per cm³ of a net doping of 10¹⁷ have this σ/τ, in the same unit:

```
    0.006582    -0.001831     0.000080
   -0.001831     0.011330    -0.000075
    0.000080    -0.000075     0.000312
```

Dividing by ne²/mₑ = 0.2818, also in that unit, gives 1/m in 1/mₑ:

```
    0.02336    -0.00650     0.00029
   -0.00650     0.04021    -0.00027
    0.00029    -0.00027     0.00111
```

Its principal masses are 24 along [0 1 0], over 30 along (0.95, 0.32, 0.01) and over 30 along [0 0 1]. The conductivity mass of grains side by side is their harmonic mean, 46.4 mₑ, which says only that the band is flat and its carriers are localised. The Fermi level lies 0.231 eV from the edge, inside the gap, where one parabolic band of free electrons would hold 3.34×10¹⁵ per cm³. The density-of-states mass is therefore (1.00×10¹⁷/3.34×10¹⁵)^(2/3) = 9.65 mₑ.

With four different tenths of the k-points left out of the fit, though never the two at the edges, the conductivity mass is 46.57, 46.58, 46.22 and 47.08. Its largest change, 0.70 mₑ, is taken as the error from the sampling.

For electrons at 300 K, BoltzTraP2 returned these densities and conductivities, with σ/τ in 10¹⁶ S/(m s):

| Fermi level into the band (eV) | Electrons per cm³ | xx | xy | xz | yy | yz | zz |
| --- | --- | --- | --- | --- | --- | --- | --- |
| −0.298 | 1.11×10¹⁶ | 0.0000 | 0.0000 | 0.0000 | 0.0000 | 0.0000 | 0.0000 |
| −0.278 | 2.40×10¹⁶ | 0.0001 | 0.0000 | 0.0000 | 0.0000 | 0.0000 | 0.0000 |
| −0.258 | 5.21×10¹⁶ | 0.0001 | 0.0000 | 0.0000 | 0.0001 | 0.0000 | 0.0000 |
| −0.238 | 1.13×10¹⁷ | 0.0003 | −0.0001 | 0.0000 | 0.0002 | 0.0000 | 0.0000 |
| −0.218 | 2.45×10¹⁷ | 0.0007 | −0.0001 | 0.0000 | 0.0005 | 0.0000 | 0.0000 |
| −0.198 | 5.30×10¹⁷ | 0.0014 | −0.0003 | 0.0000 | 0.0010 | 0.0000 | 0.0000 |
| −0.178 | 1.15×10¹⁸ | 0.0031 | −0.0007 | 0.0000 | 0.0023 | 0.0000 | 0.0000 |
| −0.158 | 2.49×10¹⁸ | 0.0067 | −0.0014 | 0.0000 | 0.0049 | 0.0000 | 0.0000 |
| −0.138 | 5.39×10¹⁸ | 0.0146 | −0.0031 | 0.0000 | 0.0107 | 0.0000 | 0.0000 |
| −0.118 | 1.16×10¹⁹ | 0.0314 | −0.0067 | 0.0001 | 0.0230 | −0.0001 | 0.0001 |
| −0.098 | 2.50×10¹⁹ | 0.0672 | −0.0145 | 0.0002 | 0.0496 | −0.0002 | 0.0002 |
| −0.078 | 5.31×10¹⁹ | 0.1416 | −0.0311 | 0.0003 | 0.1062 | −0.0004 | 0.0005 |

Between those rows, the 1.0×10¹⁷ electrons per cm³ of a net doping of 10¹⁷ have this σ/τ, in the same unit:

```
    0.000271    -0.000058     0.000001
   -0.000058     0.000198    -0.000001
    0.000001    -0.000001     0.000001
```

Dividing by ne²/mₑ = 0.2818, also in that unit, gives 1/m in 1/mₑ:

```
    0.00096    -0.00020     0.00000
   -0.00020     0.00070     0.00000
    0.00000     0.00000     0.00000
```

Its principal masses are over 30 along [2 −1 0], over 30 along [1 1 0] and over 30 along [0 0 1]. The conductivity mass of grains side by side is their harmonic mean, 1800 mₑ, which says only that the band is flat and its carriers are localised. The Fermi level lies 0.241 eV from the edge, inside the gap, where one parabolic band of free electrons would hold 2.23×10¹⁵ per cm³. The density-of-states mass is therefore (1.00×10¹⁷/2.23×10¹⁵)^(2/3) = 12.6 mₑ.

With four different tenths of the k-points left out of the fit, though never the two at the edges, the conductivity mass is 1802, 1802, 1826 and 1805. Its largest change, 26 mₑ, is taken as the error from the sampling. BoltzTraP2's four fits and sums, for both carriers, took 22 s on 4 CPUs (AMD EPYC).

Hotter carriers reach further from the edge, where a band is no longer a parabola and other valleys begin:

| Carriers | T (K) | Lightest | Middle | Heaviest | Conductivity mass | Density-of-states mass |
| --- | --- | --- | --- | --- | --- | --- |
| holes | 300 | 23.6 | over 30 | over 30 | over 30 | 9.65 |
| holes | 600 | over 30 | over 30 | over 30 | over 30 | 8.34 |
| holes | 900 | over 30 | over 30 | over 30 | over 30 | 7.82 |
| electrons | 300 | over 30 | over 30 | over 30 | over 30 | 12.6 |
| electrons | 600 | over 30 | over 30 | over 30 | over 30 | 7.65 |
| electrons | 900 | over 30 | over 30 | over 30 | over 30 | 5.71 |

### The undoped crystal

A band holds carriers as N = 2(m kT/2πħ²)^(3/2) levels at its edge would, with m the density-of-states mass above. Heat then excites nᵢ = √(N_c N_v) exp(−E_g/2kT) of each kind. The gap is 2.058 eV, as these bands have it, with no hybrid's correction, which may make nᵢ too high, and is kept at its value for atoms at rest.

| T (K) | N_c (per cm³) | N_v (per cm³) | E_g/2kT | nᵢ (per cm³) | Fermi level above the valence top (eV) |
| --- | --- | --- | --- | --- | --- |
| 300 | 1.12×10²¹ | 7.52×10²⁰ | 39.80 | 4750 | 1.024 |
| 600 | 1.50×10²¹ | 1.71×10²¹ | 19.90 | 3.64×10¹² | 1.032 |
| 900 | 1.78×10²¹ | 2.85×10²¹ | 13.27 | 3.89×10¹⁵ | 1.047 |

### Limits

A mass's error bar is its largest change when a tenth of the k-points is left out of the fit. That covers the sampling alone, and not the functional or the model. The cell of S15 in which the permittivities were calculated couldn't be matched to this one, so they aren't used, and this cell may not be a minimum in that calculation's method. The cell of S15 in which the elastic constants were calculated couldn't be matched to this one, so they aren't used, and this cell may not be a minimum in that calculation's method. Spin–orbit coupling is left out of S15, though heavy elements make up much of a band edge in the run that relaxed the cell, so that side's mass is uncertain. Any open shell's filling is the one in which the run settled, and wasn't compared with others. No Boltzmann mobility is given. Moments that heat has disordered would scatter the carriers and change their bands, which this calculation leaves out. Whether the crystal can be doped is a question for its defects.

Further known sources of error: the electrons' incomplete convergence.
